# Inelastic neutron scattering: TaTlRuO5, polymorph S9

The nominal charges in TaTlRuO5 are Ta +5, Tl +1, Ru +4 and O -2.

The phonons here are calculated in the learned interatomic potential that was used for the structure search.

A neutron that creates a phonon loses that phonon's energy, so the scattering at each momentum transfer Q maps the spectrum. For one mode of angular frequency ω and eigenvector e, the strength is |Σ b·exp(−Q·U·Q/2)·(Q·e)/√m|²·(n + 1)·ħ/(2ω). Σ runs over the primitive cell's N atoms, b is the natural element's coherent scattering length in pymatgen's table, U the atom's mean square displacement, m its mass and n the mode's occupation. The dynamical matrix is taken at Q with the atoms' positions in its phases, so e already holds the phase factor through which the atoms interfere. S(Q, E) is the sum of the strengths in an energy bin, averaged over the directions of Q, and divided by N and by the bin's width. Modes under 0.1 THz are left out.

## Polymorph S9

The phonons are the learned potential's, from a supercell of 3488 atoms. In each of 40 shells of Q, 0.25 1/Å thick, 100 vectors were drawn at random. The table gives S(Q, E) in thousandths of fm² per meV and atom, averaged over ranges of Q in 1/Å. Empty rows are skipped. Below the optical modes the scattering comes from few of the vectors, and is the least sure. Warming fills the low modes, but its thermal factor also weakens every one-phonon line, so the warm spectrum can lie under the cold one at high energies.

| Energy (meV) | 20 K, Q 0 to 2 | 20 K, Q 2 to 4 | 20 K, Q 4 to 6 | 20 K, Q 6 to 8 | 20 K, Q 8 to 10 | 300 K, Q 2 to 10 |
| --- | --- | --- | --- | --- | --- | --- |
| 0.0 to 2.5 | 0.0 | 1.4 | 6.8 | 13.7 | 9.4 | 66.2 |
| 2.5 to 5.0 | 0.2 | 7.1 | 12.7 | 34.7 | 44.2 | 112.6 |
| 5.0 to 7.5 | 2.2 | 24.2 | 63.5 | 124.1 | 189.9 | 297.5 |
| 7.5 to 9.9 | 2.2 | 20.8 | 54.4 | 105.5 | 148.5 | 202.7 |
| 9.9 to 12.4 | 1.4 | 12.4 | 26.9 | 56.5 | 84.9 | 95.0 |
| 12.4 to 14.9 | 1.0 | 8.5 | 20.2 | 43.1 | 52.7 | 65.5 |
| 14.9 to 17.4 | 0.7 | 10.0 | 23.4 | 53.0 | 64.6 | 71.7 |
| 17.4 to 19.9 | 0.6 | 7.1 | 18.3 | 38.1 | 51.3 | 49.3 |
| 19.9 to 22.4 | 0.6 | 5.6 | 13.4 | 26.8 | 38.3 | 32.6 |
| 22.4 to 24.9 | 0.9 | 6.4 | 17.3 | 35.9 | 48.2 | 38.5 |
| 24.9 to 27.4 | 0.6 | 6.8 | 15.9 | 32.5 | 45.2 | 34.4 |
| 27.4 to 29.8 | 0.8 | 8.7 | 20.5 | 40.1 | 59.6 | 41.8 |
| 29.8 to 32.3 | 0.8 | 9.3 | 23.1 | 41.4 | 61.8 | 41.0 |
| 32.3 to 34.8 | 0.7 | 7.7 | 20.4 | 36.5 | 56.7 | 35.7 |
| 34.8 to 37.3 | 0.8 | 15.0 | 37.3 | 66.7 | 98.4 | 62.4 |
| 37.3 to 39.8 | 1.0 | 17.2 | 42.2 | 73.5 | 116.0 | 69.6 |
| 39.8 to 42.3 | 0.7 | 9.9 | 25.1 | 44.0 | 70.5 | 40.8 |
| 42.3 to 44.8 | 1.0 | 12.6 | 31.4 | 49.6 | 87.2 | 48.4 |
| 44.8 to 47.3 | 0.7 | 9.1 | 23.1 | 43.4 | 62.2 | 36.0 |
| 47.3 to 49.7 | 0.4 | 4.4 | 12.3 | 21.3 | 33.8 | 18.7 |
| 49.7 to 52.2 | 1.1 | 10.2 | 26.0 | 44.9 | 67.1 | 38.0 |
| 52.2 to 54.7 | 1.2 | 8.0 | 19.4 | 35.8 | 52.2 | 29.0 |
| 54.7 to 57.2 | 1.6 | 7.4 | 19.0 | 34.1 | 53.6 | 28.2 |
| 57.2 to 59.7 | 0.6 | 5.1 | 13.8 | 22.4 | 34.5 | 18.8 |
| 59.7 to 62.2 | 0.7 | 4.9 | 13.0 | 23.0 | 37.6 | 19.3 |
| 62.2 to 64.7 | 1.2 | 8.2 | 21.8 | 38.5 | 60.2 | 31.4 |
| 64.7 to 67.1 | 0.6 | 4.1 | 10.8 | 20.1 | 28.2 | 15.3 |
| 67.1 to 69.6 | 1.3 | 6.3 | 16.8 | 29.5 | 50.1 | 24.5 |
| 69.6 to 72.1 | 2.0 | 9.3 | 26.4 | 49.4 | 75.2 | 38.2 |
| 72.1 to 74.6 | 1.1 | 5.3 | 14.4 | 27.7 | 43.0 | 21.3 |
| 74.6 to 77.1 | 1.6 | 5.7 | 16.9 | 30.4 | 47.8 | 23.6 |
| 77.1 to 79.6 | 1.4 | 6.6 | 18.9 | 35.7 | 50.0 | 26.1 |
| 79.6 to 82.1 | 0.2 | 1.5 | 2.9 | 6.1 | 7.8 | 4.3 |
| 84.6 to 87.0 | 0.3 | 1.8 | 4.7 | 8.0 | 12.3 | 6.0 |
| 87.0 to 89.5 | 0.7 | 2.9 | 7.8 | 14.6 | 22.5 | 10.9 |
| 89.5 to 92.0 | 0.3 | 1.2 | 3.5 | 6.7 | 8.5 | 4.6 |
| 92.0 to 94.5 | 1.0 | 2.8 | 8.2 | 15.5 | 25.6 | 11.9 |
| 94.5 to 97.0 | 0.5 | 1.3 | 3.4 | 6.7 | 11.9 | 5.3 |

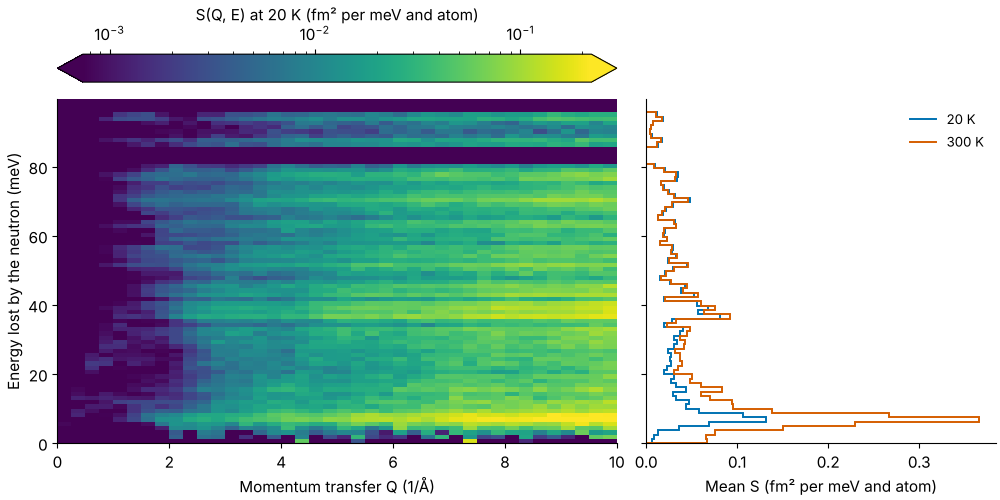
The coherent one-phonon scattering by a powder of S9 at 20 K (left, on a logarithmic scale), and its mean over Q from 2 to 10 1/Å at two temperatures (right). The speckle comes from sampling 100 vectors in each shell of Q.

These are the peaks of the mean spectrum at 20 K. A peak is a bin, 1.24 meV wide, that stands over three combined standard errors above the dip between it and any higher one. The search starts after the first bin that lies wholly above 0.1 THz, and at most the ten highest are listed.

| Energy (meV) | THz | S (fm² per meV and atom) | Standard error of S over ten batches of directions |
| --- | --- | --- | --- |
| 6.8 | 1.65 | 0.1320 | ±0.0030 |
| 15.5 | 3.76 | 0.0432 | ±0.0012 |
| 33.0 | 7.97 | 0.0408 | ±0.0015 |
| 36.7 | 8.87 | 0.0807 | ±0.0015 |
| 39.2 | 9.47 | 0.0680 | ±0.0015 |
| 42.9 | 10.37 | 0.0525 | ±0.0011 |
| 45.4 | 10.97 | 0.0430 | ±0.0015 |
| 51.6 | 12.48 | 0.0449 | ±0.0005 |
| 70.3 | 16.99 | 0.0484 | ±0.0014 |
| 77.7 | 18.79 | 0.0349 | ±0.0011 |

## Limits

The bars cover the sampling alone. Incoherent scattering, absorption, scattering by several phonons and the modes' widths are left out, as is which Q and E an instrument can reach. As relaxed in the potential, S9 has only the symmetry Pmn2_1 within the tolerance used, so tensors' entries that DFT's Pnma forbids, and small differences between its equal sites, shouldn't be trusted. No separate long-range electric term is added to the phonons, so the splitting of longitudinal from transverse optical modes is missing at Γ and rough near it. The potential has no spins, and magnetic scattering is left out.
